# Thermoelectric transport: NaLi6Cr8CuO28, polymorph S64

The bands are VASP's, in r²SCAN, with a Hubbard U where the polymorph has one.

The nominal charges in NaLi6Cr8CuO28 are Na +1, Li +1, Cr +6, Cu +1 and O -2.

## Thermoelectric transport in NaLi6Cr8CuO28 (S64)

The values are those of state S64, which stands for the polymorph. The bands, and any rates of scattering, are those of the calculation of the carriers.

### From the bands alone

The Seebeck coefficient S is the mean entropy that a carrier takes with it, over its charge. It depends on how the time between collisions changes with energy, and not on its size, so with few carriers, all of one kind, the bands nearly settle it. Rigid bands are filled to each doping. Two simple models show how much it hangs on the scattering: one time for all carriers, and a rate in proportion to the density of states, as sound waves give. σ/τ is the conductivity for each second of that one time. A mean S is tr(σS)/tr σ, in which each direction counts by its conductivity, so off-diagonal terms can put it outside the three entries shown. The second model's rate can turn the sign of S, which is that model's doing and no prediction. Where heat excites about as many carriers as the doping gives, electrons and holes cancel in S, which then hangs on the gap and on the ratio of their times.

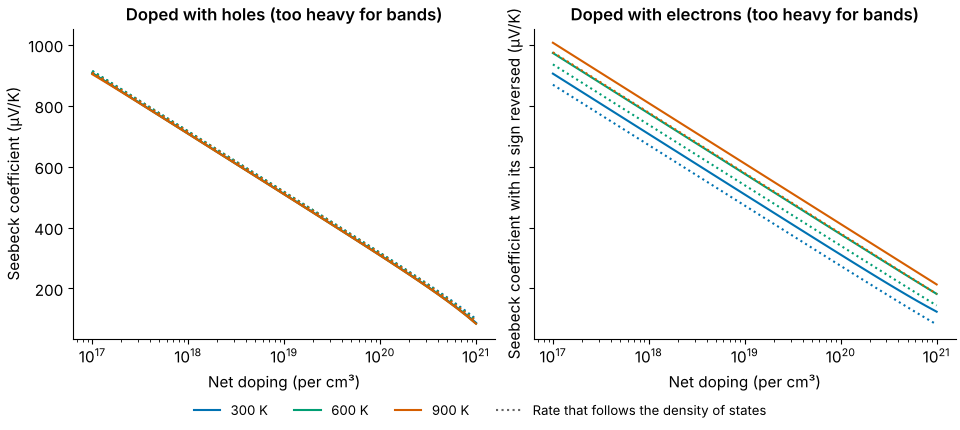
The Seebeck coefficient of NaLi6Cr8CuO28 (S64) from its bands alone, for grains side by side. Solid lines give every carrier the same time between collisions, and dotted ones a rate of scattering in proportion to the density of states. Where the carriers are too heavy for bands, the values are only formal.

With holes, which are too heavy for band transport, so that these are formal values, BoltzTraP2's sums give the following, with S in μV/K:

| T (K) | Net doping per cm³ | Fermi level into the band (eV) | S xx | S yy | S zz | Mean S | Mean S in the second model | σ/τ (S/(m s)) |
| --- | --- | --- | --- | --- | --- | --- | --- | --- |
| 300 | 10¹⁷ | −0.249 | +891 | +903 | +921 | +907 | +914 | 6.75×10¹³ |
| 300 | 3×10¹⁷ | −0.221 | +796 | +809 | +826 | +812 | +819 | 2.03×10¹⁴ |
| 300 | 10¹⁸ | −0.189 | +692 | +705 | +723 | +709 | +715 | 6.75×10¹⁴ |
| 300 | 3×10¹⁸ | −0.161 | +598 | +610 | +628 | +614 | +621 | 2.02×10¹⁵ |
| 300 | 10¹⁹ | −0.130 | +494 | +506 | +524 | +510 | +517 | 6.74×10¹⁵ |
| 300 | 3×10¹⁹ | −0.101 | +399 | +411 | +429 | +415 | +422 | 2.01×10¹⁶ |
| 300 | 10²⁰ | −0.070 | +294 | +306 | +324 | +310 | +317 | 6.60×10¹⁶ |
| 300 | 3×10²⁰ | −0.039 | +195 | +206 | +224 | +210 | +219 | 1.88×10¹⁷ |
| 300 | 10²¹ | 0.000 | +74 | +83 | +101 | +87 | +100 | 5.11×10¹⁷ |
| 600 | 10¹⁷ | −0.518 | +899 | +904 | +914 | +906 | +914 | 3.67×10¹³ |
| 600 | 3×10¹⁷ | −0.461 | +805 | +809 | +819 | +812 | +819 | 1.10×10¹⁴ |
| 600 | 10¹⁸ | −0.399 | +701 | +706 | +715 | +708 | +716 | 3.67×10¹⁴ |
| 600 | 3×10¹⁸ | −0.342 | +606 | +611 | +620 | +613 | +621 | 1.10×10¹⁵ |
| 600 | 10¹⁹ | −0.280 | +502 | +507 | +516 | +509 | +517 | 3.66×10¹⁵ |
| 600 | 3×10¹⁹ | −0.223 | +407 | +412 | +421 | +414 | +422 | 1.09×10¹⁶ |
| 600 | 10²⁰ | −0.159 | +302 | +306 | +316 | +309 | +317 | 3.58×10¹⁶ |
| 600 | 3×10²⁰ | −0.099 | +202 | +207 | +216 | +209 | +217 | 1.02×10¹⁷ |
| 600 | 10²¹ | −0.024 | +79 | +82 | +92 | +85 | +95 | 2.71×10¹⁷ |
| 900 | 10¹⁷ | −0.789 | +828 | +904 | +909 | +903 | +909 | 2.51×10¹³ |
| 900 | 3×10¹⁷ | −0.703 | +800 | +809 | +816 | +811 | +818 | 7.51×10¹³ |
| 900 | 10¹⁸ | −0.610 | +704 | +706 | +712 | +707 | +714 | 2.50×10¹⁴ |
| 900 | 3×10¹⁸ | −0.525 | +610 | +611 | +617 | +613 | +620 | 7.50×10¹⁴ |
| 900 | 10¹⁹ | −0.431 | +507 | +507 | +513 | +509 | +516 | 2.50×10¹⁵ |
| 900 | 3×10¹⁹ | −0.345 | +411 | +412 | +418 | +414 | +421 | 7.45×10¹⁵ |
| 900 | 10²⁰ | −0.251 | +306 | +306 | +313 | +308 | +315 | 2.44×10¹⁶ |
| 900 | 3×10²⁰ | −0.161 | +207 | +207 | +213 | +208 | +216 | 6.91×10¹⁶ |
| 900 | 10²¹ | −0.048 | +84 | +82 | +89 | +84 | +93 | 1.83×10¹⁷ |

With four different tenths of the k-points left out of the fit, the mean S at 300 K and 10¹⁹ holes per cm³ is +510.1, +510.1, +510.1 and +510.1.

With electrons, which are too heavy for band transport, so that these are formal values, BoltzTraP2's sums give the following, with S in μV/K:

| T (K) | Net doping per cm³ | Fermi level into the band (eV) | S xx | S yy | S zz | Mean S | Mean S in the second model | σ/τ (S/(m s)) |
| --- | --- | --- | --- | --- | --- | --- | --- | --- |
| 300 | 10¹⁷ | −0.221 | −912 | −868 | −949 | −905 | −869 | 4.13×10¹⁴ |
| 300 | 3×10¹⁷ | −0.193 | −817 | −773 | −855 | −811 | −774 | 1.24×10¹⁵ |
| 300 | 10¹⁸ | −0.162 | −713 | −669 | −751 | −707 | −670 | 4.13×10¹⁵ |
| 300 | 3×10¹⁸ | −0.133 | −619 | −575 | −656 | −612 | −576 | 1.24×10¹⁶ |
| 300 | 10¹⁹ | −0.102 | −515 | −471 | −553 | −508 | −472 | 4.12×10¹⁶ |
| 300 | 3×10¹⁹ | −0.073 | −421 | −376 | −458 | −414 | −378 | 1.23×10¹⁷ |
| 300 | 10²⁰ | −0.041 | −317 | −272 | −355 | −311 | −274 | 4.05×10¹⁷ |
| 300 | 3×10²⁰ | −0.008 | −225 | −178 | −261 | −218 | −181 | 1.17×10¹⁸ |
| 300 | 10²¹ | +0.036 | −129 | −79 | −165 | −124 | −82 | 3.43×10¹⁸ |
| 600 | 10¹⁷ | −0.496 | −975 | −934 | −1019 | −973 | −936 | 2.66×10¹⁴ |
| 600 | 3×10¹⁷ | −0.439 | −880 | −839 | −924 | −878 | −841 | 7.98×10¹⁴ |
| 600 | 10¹⁸ | −0.376 | −777 | −735 | −820 | −774 | −737 | 2.66×10¹⁵ |
| 600 | 3×10¹⁸ | −0.320 | −682 | −640 | −726 | −680 | −642 | 7.98×10¹⁵ |
| 600 | 10¹⁹ | −0.257 | −578 | −537 | −622 | −576 | −539 | 2.66×10¹⁶ |
| 600 | 3×10¹⁹ | −0.200 | −484 | −442 | −527 | −481 | −444 | 7.95×10¹⁶ |
| 600 | 10²⁰ | −0.137 | −380 | −338 | −424 | −378 | −340 | 2.62×10¹⁷ |
| 600 | 3×10²⁰ | −0.078 | −286 | −244 | −329 | −284 | −246 | 7.66×10¹⁷ |
| 600 | 10²¹ | −0.007 | −183 | −142 | −227 | −182 | −144 | 2.32×10¹⁸ |
| 900 | 10¹⁷ | −0.791 | −1005 | −980 | −1049 | −1007 | −975 | 1.84×10¹⁴ |
| 900 | 3×10¹⁷ | −0.706 | −910 | −885 | −955 | −912 | −881 | 5.51×10¹⁴ |
| 900 | 10¹⁸ | −0.612 | −807 | −782 | −851 | −808 | −777 | 1.84×10¹⁵ |
| 900 | 3×10¹⁸ | −0.527 | −712 | −687 | −756 | −714 | −682 | 5.51×10¹⁵ |
| 900 | 10¹⁹ | −0.434 | −608 | −583 | −652 | −610 | −579 | 1.84×10¹⁶ |
| 900 | 3×10¹⁹ | −0.348 | −514 | −489 | −558 | −515 | −484 | 5.50×10¹⁶ |
| 900 | 10²⁰ | −0.254 | −410 | −385 | −454 | −411 | −380 | 1.82×10¹⁷ |
| 900 | 3×10²⁰ | −0.167 | −315 | −291 | −359 | −317 | −286 | 5.35×10¹⁷ |
| 900 | 10²¹ | −0.066 | −211 | −189 | −255 | −213 | −182 | 1.66×10¹⁸ |

With four different tenths of the k-points left out of the fit, the mean S at 300 K and 10¹⁹ electrons per cm³ is −508.1, −507.8, −508.3 and −508.4.

### Limits

The error bar on a Seebeck coefficient from the bands alone is its largest change when a tenth of the k-points is left out of the fit. That covers the sampling alone, and not the functional or the model. No power factor is given for holes. The holes' conductivity mass is over 3 electron masses, so they would go only about an atomic spacing between collisions, and band transport doesn't describe them. No power factor is given for electrons. The electrons' conductivity mass is over 3 electron masses, so they would go only about an atomic spacing between collisions, and band transport doesn't describe them. The holes are so heavy that they may hop, and the Seebeck coefficient of a band then doesn't apply. The electrons are so heavy that they may hop, and the Seebeck coefficient of a band then doesn't apply. The bands are taken as rigid, and as they are at 0 K. Whether the crystal can be doped so far, or survives these temperatures, isn't decided here.
